# The melt: density, structure, diffusion and viscosity: Np4P3Cl7, polymorph S3

The nominal charges in Np4P3Cl7 are Np +4, P -3 and Cl -1.

Classical molecular dynamics of the melt in the open learned potential PET-OMat (pet-omat-s v1.0.0), which learned PBE and PBE+U, with diffusion from mean squared displacements and viscosity from the Green–Kubo relation. A melt has no memory of a polymorph, so this holds for the composition. The box holds 168 atoms for 41 ps, so the melt cannot part into two liquids or lose a gas as a real one might, and diffusion in so small a box is somewhat too slow. The nuclei are classical, and the potential has no explicit electrons. PET-OMat has no spin–orbit coupling, and no bar covers that. The atomic mass is taken as 237 for Np, and the heat and damage of radioactive decay are left out.

A box of 168 atoms was melted at 1592 K and drawn out into a cube. Copies were run at 1.05, 1.2 and 1.35 times 1240 K, a working value that was set from the runs on polymorph S3 and is not a melting point. Each settled for 6 ps and was measured for 10 ps at zero pressure, and then ran for 25 ps at its mean volume with a weak thermostat. The time step was 3 fs.

A run is left out if it swelled to over 2.5 times the volume of the crystal at rest, as when something boils off, or if its volume drifted steadily by over 6% from the first three tenths of the measured stretch to the last three. So is any run hotter than one that swelled.

| T (K) | Volume over the crystal's | Drift (%) | Kept |
| --- | --- | --- | --- |
| 1300 | 1.36 ± 0.01 | 0.0 | yes |
| 1490 | 1.47 ± 0.02 | 3.4 | yes |
| 1670 | 1.41 ± 0.06 | 8.7 | no |

At 1490 K the volume still changed by over 3%, so the values there are rough.

## Density and heat capacity

The enthalpy is measured from the crystal at rest, whose volume is 27.40 Å³ per atom. Errors are from five blocks, and are doubled, since a melt's blocks are correlated. The density is 1.66054 × 92.090/V, where 92.090 is the mean atomic mass.

| T set (K) | T found (K) | Enthalpy (meV/atom) | V (Å³/atom) | Density (g/cm³) |
| --- | --- | --- | --- | --- |
| 1300 | 1290 | 487.2 ± 7.5 | 37.31 ± 0.23 | 4.099 ± 0.025 |
| 1490 | 1474 | 540.2 ± 8.8 | 40.17 ± 0.65 | 3.807 ± 0.062 |

A melt that is still settling, or boiling, shows a drift. These are successive tenths of each measured stretch, as the enthalpy and V.

| Tenth | 1300 K | 1490 K |
| --- | --- | --- |
| 1 | 491.3, 37.11 | 529.3, 38.44 |
| 2 | 495.1, 37.13 | 527.4, 39.93 |
| 3 | 480.3, 37.46 | 539.4, 40.68 |
| 4 | 502.2, 37.05 | 525.5, 39.31 |
| 5 | 504.6, 37.87 | 538.3, 39.80 |
| 6 | 487.2, 37.08 | 556.0, 40.20 |
| 7 | 474.5, 37.48 | 552.2, 40.31 |
| 8 | 476.4, 36.75 | 533.4, 41.63 |
| 9 | 481.5, 37.42 | 542.0, 41.45 |
| 10 | 479.4, 37.49 | 554.2, 40.04 |

A straight line's slope is Σ (T − T̄) y / Σ (T − T̄)², with the temperatures found, and its error is from the points' errors or their scatter, whichever is larger. With y = ln V the expansion is 6.78/16928 = 401 ± 95 × 10⁻⁶/K, and with y the enthalpy the heat capacity is 4878/16928 = 0.2882 meV/K per atom, or 3.34 ± 0.73 k.

## Structure

g(r) is the density of one element's atoms at a distance r from another's, over their mean density. It was gathered in steps of 0.05 Å, and is printed in steps of 0.1 Å from the first that isn't empty.

At 1300 K:

| r (Å) | P–P | P–Cl | P–Np | Cl–Cl | Cl–Np | Np–Np |
| --- | --- | --- | --- | --- | --- | --- |
| 1.95 | 0.31 | 0 | 0 | 0 | 0 | 0 |
| 2.05 | 3.68 | 0 | 0 | 0 | 0 | 0 |
| 2.15 | 8.01 | 0 | 0 | 0 | 0 | 0 |
| 2.25 | 8.58 | 0 | 0 | 0 | 0.01 | 0 |
| 2.35 | 4.82 | 0 | 0.05 | 0 | 0.22 | 0 |
| 2.45 | 2.26 | 0 | 0.54 | 0 | 1.30 | 0 |
| 2.55 | 1.35 | 0 | 2.59 | 0.01 | 3.18 | 0 |
| 2.65 | 0.80 | 0.03 | 6.34 | 0.01 | 4.84 | 0 |
| 2.75 | 0.57 | 0.02 | 8.42 | 0.04 | 4.98 | 0 |
| 2.85 | 0.69 | 0.08 | 8.81 | 0.12 | 4.22 | 0.04 |
| 2.95 | 0.95 | 0.20 | 7.01 | 0.35 | 3.06 | 0.04 |
| 3.05 | 1.11 | 0.36 | 5.11 | 0.66 | 1.91 | 0.06 |
| 3.15 | 1.32 | 0.62 | 3.34 | 0.98 | 1.29 | 0.12 |
| 3.25 | 1.83 | 0.83 | 2.23 | 1.26 | 0.87 | 0.24 |
| 3.35 | 1.99 | 1.24 | 1.64 | 1.66 | 0.63 | 0.28 |
| 3.45 | 2.61 | 1.47 | 1.03 | 1.74 | 0.43 | 0.58 |
| 3.55 | 2.72 | 1.58 | 0.72 | 1.90 | 0.35 | 0.87 |
| 3.65 | 2.80 | 1.71 | 0.64 | 1.86 | 0.34 | 1.12 |
| 3.75 | 2.69 | 1.73 | 0.48 | 1.74 | 0.27 | 1.63 |
| 3.85 | 2.80 | 1.63 | 0.48 | 1.72 | 0.28 | 1.92 |
| 3.95 | 2.28 | 1.50 | 0.47 | 1.50 | 0.28 | 2.18 |
| 4.05 | 2.01 | 1.37 | 0.52 | 1.45 | 0.29 | 2.34 |
| 4.15 | 1.63 | 1.20 | 0.52 | 1.29 | 0.28 | 2.37 |
| 4.25 | 1.57 | 1.19 | 0.61 | 1.20 | 0.38 | 2.11 |
| 4.35 | 1.28 | 1.03 | 0.77 | 1.14 | 0.36 | 2.18 |
| 4.45 | 1.54 | 0.98 | 0.76 | 1.05 | 0.39 | 1.86 |
| 4.55 | 1.30 | 0.90 | 0.90 | 0.97 | 0.50 | 1.70 |
| 4.65 | 1.41 | 0.98 | 0.88 | 0.90 | 0.57 | 1.31 |
| 4.75 | 1.17 | 0.99 | 0.99 | 0.88 | 0.61 | 1.30 |
| 4.85 | 1.28 | 0.98 | 0.89 | 0.88 | 0.64 | 1.22 |
| 4.95 | 1.32 | 1.02 | 0.89 | 0.83 | 0.75 | 1.10 |
| 5.05 | 1.41 | 1.04 | 0.88 | 0.85 | 0.84 | 1.04 |
| 5.15 | 1.41 | 1.16 | 0.85 | 0.90 | 0.93 | 1.30 |
| 5.25 | 1.33 | 1.22 | 0.89 | 0.90 | 0.98 | 1.24 |
| 5.35 | 1.42 | 1.29 | 0.94 | 0.95 | 1.08 | 1.30 |
| 5.45 | 1.29 | 1.24 | 0.92 | 0.94 | 1.14 | 1.23 |
| 5.55 | 1.38 | 1.25 | 1.05 | 0.83 | 1.27 | 1.09 |
| 5.65 | 1.24 | 1.12 | 1.10 | 0.84 | 1.31 | 1.04 |
| 5.75 | 1.10 | 1.05 | 1.18 | 0.82 | 1.37 | 0.98 |
| 5.85 | 0.90 | 0.90 | 1.18 | 0.79 | 1.38 | 0.86 |
| 5.95 | 0.89 | 0.83 | 1.34 | 0.80 | 1.45 | 0.75 |

At 1490 K:

| r (Å) | P–P | P–Cl | P–Np | Cl–Cl | Cl–Np | Np–Np |
| --- | --- | --- | --- | --- | --- | --- |
| 1.85 | 0.04 | 0 | 0 | 0 | 0 | 0 |
| 1.95 | 1.18 | 0 | 0 | 0 | 0 | 0 |
| 2.05 | 3.49 | 0 | 0 | 0 | 0 | 0 |
| 2.15 | 8.47 | 0 | 0 | 0 | 0 | 0 |
| 2.25 | 8.55 | 0 | 0.01 | 0 | 0.01 | 0 |
| 2.35 | 5.11 | 0 | 0.09 | 0 | 0.36 | 0 |
| 2.45 | 2.93 | 0 | 0.81 | 0 | 1.81 | 0 |
| 2.55 | 1.65 | 0 | 3.35 | 0 | 3.67 | 0 |
| 2.65 | 1.11 | 0.03 | 6.68 | 0.02 | 4.74 | 0.02 |
| 2.75 | 1.28 | 0.06 | 8.51 | 0.08 | 4.88 | 0.02 |
| 2.85 | 0.89 | 0.11 | 8.01 | 0.15 | 3.93 | 0.02 |
| 2.95 | 1.24 | 0.25 | 6.94 | 0.38 | 2.79 | 0.13 |
| 3.05 | 1.56 | 0.41 | 5.00 | 0.65 | 1.94 | 0.16 |
| 3.15 | 1.65 | 0.65 | 3.67 | 0.95 | 1.43 | 0.21 |
| 3.25 | 1.85 | 0.83 | 2.40 | 1.24 | 0.97 | 0.36 |
| 3.35 | 2.24 | 1.08 | 1.74 | 1.57 | 0.73 | 0.53 |
| 3.45 | 2.59 | 1.26 | 1.34 | 1.71 | 0.55 | 0.61 |
| 3.55 | 2.86 | 1.37 | 0.93 | 1.74 | 0.42 | 0.92 |
| 3.65 | 2.49 | 1.55 | 0.83 | 1.70 | 0.33 | 1.16 |
| 3.75 | 2.87 | 1.53 | 0.67 | 1.71 | 0.33 | 1.58 |
| 3.85 | 2.55 | 1.51 | 0.52 | 1.65 | 0.31 | 2.02 |
| 3.95 | 2.63 | 1.45 | 0.62 | 1.59 | 0.30 | 2.01 |
| 4.05 | 2.23 | 1.29 | 0.62 | 1.50 | 0.31 | 2.15 |
| 4.15 | 2.01 | 1.15 | 0.63 | 1.38 | 0.38 | 2.17 |
| 4.25 | 1.88 | 1.12 | 0.59 | 1.27 | 0.37 | 2.19 |
| 4.35 | 1.59 | 1.11 | 0.73 | 1.16 | 0.42 | 1.87 |
| 4.45 | 1.66 | 1.09 | 0.80 | 1.08 | 0.45 | 1.74 |
| 4.55 | 1.50 | 1.01 | 0.91 | 1.02 | 0.47 | 1.72 |
| 4.65 | 1.57 | 0.98 | 1.00 | 1.05 | 0.51 | 1.40 |
| 4.75 | 1.61 | 0.97 | 0.92 | 0.98 | 0.58 | 1.33 |
| 4.85 | 1.48 | 1.02 | 0.98 | 0.91 | 0.64 | 1.29 |
| 4.95 | 1.62 | 1.00 | 0.92 | 0.91 | 0.72 | 1.26 |
| 5.05 | 1.59 | 1.10 | 0.95 | 0.91 | 0.75 | 1.26 |
| 5.15 | 1.65 | 1.15 | 0.91 | 0.92 | 0.86 | 1.20 |
| 5.25 | 1.51 | 1.19 | 0.91 | 0.93 | 0.97 | 1.25 |
| 5.35 | 1.67 | 1.23 | 1.02 | 0.95 | 1.02 | 1.34 |
| 5.45 | 1.48 | 1.17 | 1.06 | 0.88 | 1.13 | 1.20 |
| 5.55 | 1.41 | 1.12 | 1.18 | 0.87 | 1.17 | 1.23 |
| 5.65 | 1.32 | 1.07 | 1.21 | 0.80 | 1.24 | 1.06 |
| 5.75 | 1.12 | 1.00 | 1.26 | 0.81 | 1.24 | 0.90 |
| 5.85 | 0.97 | 0.91 | 1.23 | 0.77 | 1.33 | 0.87 |
| 5.95 | 1.08 | 0.90 | 1.22 | 0.81 | 1.36 | 0.78 |

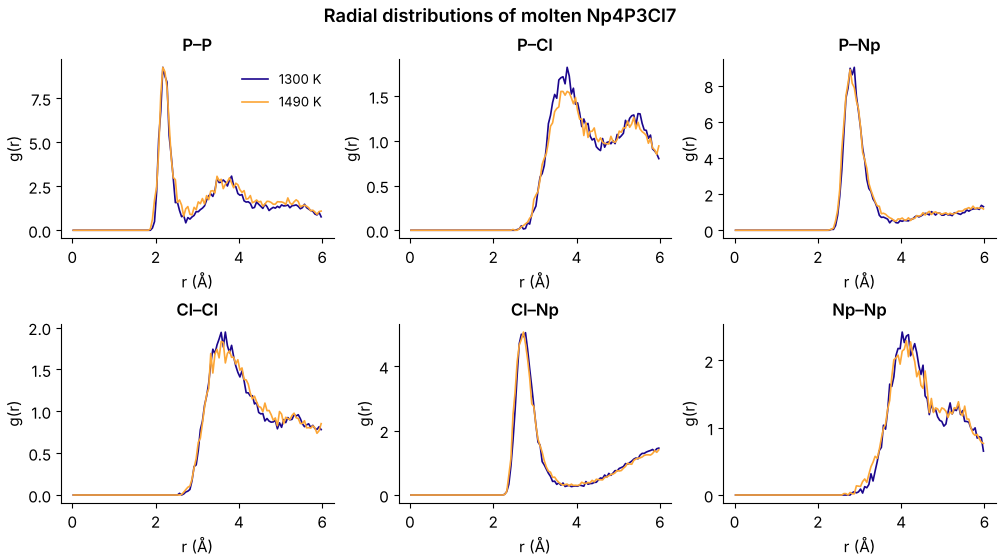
The radial distribution of each pair of elements in molten Np4P3Cl7, at 1300 and 1490 K.

The number of neighbours is the integral of 4πr²ρ g(r) out to the minimum after the first peak, on the finer steps. A peak under 0.8 doesn't count, and a pair is left out unless g(r), smoothed, then falls to under 1 and under 0.6 of the peak within the range gathered.

| T (K) | Pair | Peak (Å) | Height | Minimum (Å) | Of the second round the first | Of the first round the second |
| --- | --- | --- | --- | --- | --- | --- |
| 1300 | P–P | 2.18 | 9.3 | 2.75 | 1.11 | 1.11 |
| 1300 | P–Cl | 3.78 | 1.8 | 4.60 | 4.87 | 2.09 |
| 1300 | P–Np | 2.88 | 9.0 | 3.95 | 4.14 | 3.11 |
| 1490 | P–Np | 2.78 | 8.9 | 3.90 | 4.00 | 3.00 |
| 1300 | Cl–Np | 2.78 | 5.0 | 3.95 | 2.24 | 3.93 |
| 1490 | Cl–Np | 2.73 | 5.1 | 4.00 | 2.18 | 3.82 |

The same integral, out to about a covalent bond's length, shows bonds between elements that were given negative nominal charges, which those charges don't allow for. The crystal's are counted for as many atoms.

| T (K) | Pair | Within (Å) | Bonds in the box |
| --- | --- | --- | --- |
| crystal at rest | P–P | 2.45 | 24.0 |
| 1300 | P–P | 2.45 | 17.2 |
| 1490 | P–P | 2.45 | 16.8 |

## Diffusion

The mean squared displacement of P, in Å²:

| Time (ps) | 1300 K | 1490 K |
| --- | --- | --- |
| 0.1 | 0.33 | 0.43 |
| 0.2 | 0.47 | 0.67 |
| 0.3 | 0.65 | 0.96 |
| 0.5 | 0.97 | 1.50 |
| 0.8 | 1.36 | 2.31 |
| 1.1 | 1.68 | 3.09 |
| 1.7 | 2.26 | 4.52 |
| 2.5 | 2.90 | 6.21 |
| 3.8 | 4.02 | 8.57 |
| 5.0 | 5.02 | 10.64 |
| 6.2 | 5.95 | 12.53 |
| 7.5 | 6.76 | 14.39 |
| 8.8 | 7.77 | 16.66 |
| 10.0 | 8.37 | 19.02 |

The mean squared displacement of Cl, in Å²:

| Time (ps) | 1300 K | 1490 K |
| --- | --- | --- |
| 0.1 | 0.51 | 0.62 |
| 0.2 | 1.03 | 1.32 |
| 0.3 | 1.45 | 1.91 |
| 0.5 | 2.09 | 2.88 |
| 0.8 | 2.89 | 4.28 |
| 1.1 | 3.59 | 5.62 |
| 1.7 | 4.82 | 8.16 |
| 2.5 | 6.21 | 11.46 |
| 3.8 | 8.52 | 16.66 |
| 5.0 | 10.61 | 21.88 |
| 6.2 | 12.78 | 26.61 |
| 7.5 | 15.11 | 31.45 |
| 8.8 | 17.34 | 36.73 |
| 10.0 | 19.56 | 41.43 |

The mean squared displacement of Np, in Å²:

| Time (ps) | 1300 K | 1490 K |
| --- | --- | --- |
| 0.1 | 0.11 | 0.13 |
| 0.2 | 0.33 | 0.40 |
| 0.3 | 0.56 | 0.70 |
| 0.5 | 0.89 | 1.19 |
| 0.8 | 1.29 | 1.90 |
| 1.1 | 1.61 | 2.58 |
| 1.7 | 2.17 | 3.88 |
| 2.5 | 2.77 | 5.48 |
| 3.8 | 3.81 | 7.81 |
| 5.0 | 4.90 | 9.91 |
| 6.2 | 5.77 | 11.66 |
| 7.5 | 6.82 | 13.70 |
| 8.8 | 7.90 | 15.81 |
| 10.0 | 8.69 | 18.10 |

D is a sixth of the slope between a tenth and four tenths of the run, with an error from resampling the atoms. The table has it in 10⁻⁵ cm²/s, which is a tenth of an Å²/ps.

| Element | 1300 K | 1490 K |
| --- | --- | --- |
| P | 1.22 ± 0.12 | 2.77 ± 0.37 |
| Cl | 2.95 ± 0.32 | 6.62 ± 0.52 |
| Np | 1.32 ± 0.13 | 2.73 ± 0.27 |

## Viscosity

The viscosity is V/kT times the integral of a shear stress's correlation with itself. Five independent shear stresses were followed, each in two halves of the run, and the error is the standard error of those ten. The table has the integral in mPa s against its upper limit.

| Limit (ps) | 1300 K | 1490 K |
| --- | --- | --- |
| 0.2 | 1.07 ± 0.08 | 0.91 ± 0.04 |
| 0.4 | 1.10 ± 0.09 | 0.99 ± 0.07 |
| 0.6 | 1.25 ± 0.12 | 0.99 ± 0.08 |
| 0.8 | 1.33 ± 0.11 | 1.03 ± 0.10 |
| 1.0 | 1.43 ± 0.13 | 1.05 ± 0.14 |
| 1.2 | 1.50 ± 0.16 | 1.08 ± 0.12 |
| 1.4 | 1.57 ± 0.18 | 1.08 ± 0.14 |
| 1.6 | 1.58 ± 0.22 | 1.01 ± 0.17 |
| 1.8 | 1.65 ± 0.24 | 1.03 ± 0.20 |
| 2.0 | 1.67 ± 0.25 | 1.04 ± 0.23 |
| 2.2 | 1.80 ± 0.27 | 1.06 ± 0.26 |
| 2.4 | 1.77 ± 0.26 | 1.12 ± 0.29 |
| 2.6 | 1.66 ± 0.28 | 1.12 ± 0.31 |
| 2.8 | 1.62 ± 0.32 | 1.02 ± 0.34 |
| 3.0 | 1.60 ± 0.35 | 0.99 ± 0.33 |
| 3.2 | 1.72 ± 0.36 | 1.02 ± 0.32 |
| 3.4 | 1.71 ± 0.37 | 0.90 ± 0.31 |
| 3.6 | 1.60 ± 0.42 | 0.89 ± 0.30 |
| 3.8 | 1.51 ± 0.43 | 0.82 ± 0.29 |
| 4.0 | 1.56 ± 0.46 | 0.78 ± 0.31 |

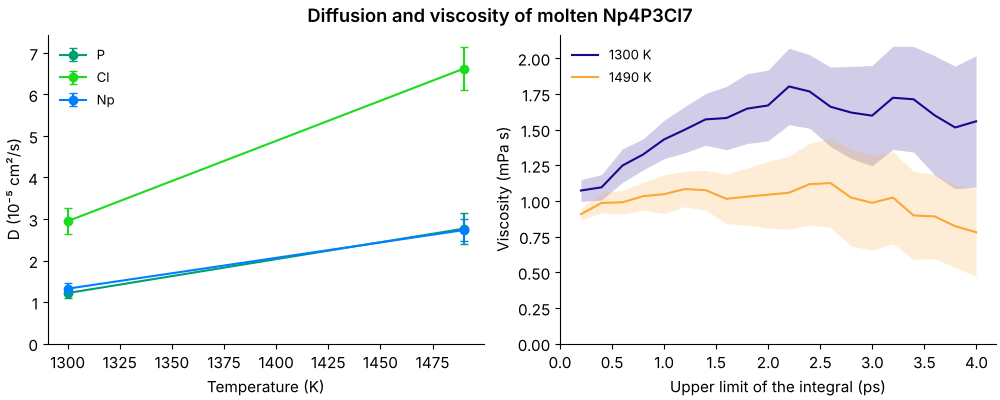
Each element's diffusion coefficient in molten Np4P3Cl7 against temperature (left), and the Green–Kubo integral of its shear stress with its standard error (right). Its noise grows with the limit, so a viscosity is read from the first stretch that rises by under 15%, if there is one, and leaves out any later drift.

Noise grows with the limit, so the value taken is the mean over the first stretch, from 0.6, 1, 1.4 or 2 ps to twice that, in which the integral rises by under 15%. Half that stretch's change is added to its error in quadrature. Failing such a stretch the last is used, and gives only a lower limit if the rise is larger than the error. At 1300 K it is 1.66 ± 0.25 mPa s, from 1.4 to 2.8 ps. At 1490 K it is 1.04 ± 0.12 mPa s, from 0.6 to 1.2 ps.
